# The orderings of DyZnBi2Cl11 on framework F3

The nominal charges in DyZnBi2Cl11 are Dy +3, Zn +2, Bi +3 and Cl -1. This lists ways in which its elements can be arranged on one framework, each relaxed, atoms and cell together. These energies come from a learned interatomic potential, not from DFT, and are for static structures at zero pressure.

Framework F3 was taken from state S38. In its cell of 45 atoms, Dy and Bi share sites, which gives 84 arrangements. With the shared sites taken as alike it has space group P1, and 1 symmetry operations map the cell on itself. Symmetry leaves 84 distinct ones, and all were relaxed.

The mean cell, in Å and degrees: a 6.270, b 11.175, c 17.952, α 75.2, β 84.5, γ 77.4
Its other atoms, in fractional coordinates:
Zn 0.900 0.344 0.502
Zn 0.054 0.661 0.404
Zn 0.528 0.658 0.501
Cl 0.182 0.339 0.214
Cl 0.939 0.868 0.692
Cl 0.419 0.117 0.394
Cl 0.609 0.721 0.952
Cl 0.361 0.932 0.797
Cl 0.656 0.468 0.109
Cl 0.845 0.991 0.862
Cl 0.398 0.980 0.609
Cl 0.909 0.134 0.532
Cl 0.597 0.413 0.302
Cl 0.145 0.586 0.046
Cl 0.698 0.760 0.394
Cl 0.264 0.540 0.697
Cl 0.529 0.996 0.211
Cl 0.943 0.386 0.953
Cl 0.714 0.595 0.797
Cl 0.990 0.140 0.107
Cl 0.179 0.658 0.861
Cl 0.692 0.671 0.606
Cl 0.164 0.733 0.499
Cl 0.964 0.036 0.302
Cl 0.479 0.254 0.040
Cl 0.866 0.669 0.210
Cl 0.604 0.203 0.695
Cl 0.082 0.453 0.403
Cl 0.279 0.053 0.953
Cl 0.036 0.254 0.796
Cl 0.325 0.805 0.109
Cl 0.506 0.329 0.858
Cl 0.066 0.349 0.610
Cl 0.548 0.448 0.511
Cl 0.270 0.728 0.299
Cl 0.814 0.919 0.047
The shared sites:
1 0.184 0.840 0.945
2 0.047 0.086 0.677
3 0.574 0.198 0.267
4 0.526 0.490 0.969
5 0.368 0.746 0.719
6 0.953 0.912 0.191
7 0.848 0.159 0.962
8 0.697 0.404 0.724
9 0.294 0.562 0.191

Each line gives the elements on the shared sites in that order, the space group before relaxing if it isn't P1, the number of arrangements that symmetry makes the same as this one, the relaxed volume in Å³/atom, and the energy in meV per atom above the lowest state of DyZnBi2Cl11 that the search found. 

Dy Bi Bi Bi Dy Bi Bi Dy Bi, ×1, 26.35, +6.4
Bi Dy Bi Dy Dy Bi Bi Bi Bi, ×1, 26.49, +6.1
Bi Bi Dy Bi Dy Dy Bi Bi Bi, ×1, 26.65, +14.8
Bi Bi Bi Bi Dy Bi Dy Dy Bi, ×1, 26.37, +4.8
Dy Bi Bi Bi Dy Bi Dy Bi Bi, ×1, 26.33, +0.3
Dy Dy Bi Dy Bi Bi Bi Bi Bi, ×1, 26.36, +7.2
Bi Bi Dy Dy Bi Bi Bi Bi Dy, ×1, 26.64, +18.0
Bi Dy Dy Bi Bi Bi Bi Bi Dy, ×1, 26.64, +20.6
Bi Bi Dy Bi Bi Dy Dy Bi Bi, ×1, 26.70, +13.9
Bi Dy Bi Dy Bi Bi Bi Dy Bi, ×1, 26.28, +10.9
Bi Dy Bi Bi Bi Dy Bi Bi Dy, ×1, 26.53, +6.6
Bi Bi Bi Dy Bi Dy Bi Bi Dy, ×1, 26.48, +4.4
Bi Bi Dy Bi Bi Dy Bi Dy Bi, ×1, 26.54, +21.8
Bi Dy Bi Dy Bi Bi Dy Bi Bi, ×1, 26.06, +10.4
Dy Bi Dy Bi Bi Dy Bi Bi Bi, ×1, 26.45, +18.6
Dy Bi Bi Bi Bi Bi Dy Dy Bi, ×1, 26.32, +3.4
Bi Dy Bi Dy Bi Bi Bi Bi Dy, ×1, 26.15, +11.5
Bi Dy Dy Bi Bi Bi Bi Dy Bi, ×1, 26.46, +24.7
Bi Bi Bi Dy Bi Dy Dy Bi Bi, ×1, 26.29, +4.8
Bi Dy Bi Bi Bi Dy Dy Bi Bi, ×1, 26.17, +9.8
Bi Bi Dy Dy Bi Bi Bi Dy Bi, ×1, 26.38, +24.7
Dy Bi Bi Bi Bi Bi Bi Dy Dy, ×1, 26.29, +7.3
Dy Bi Dy Dy Bi Bi Bi Bi Bi, ×1, 26.42, +19.6
Dy Dy Dy Bi Bi Bi Bi Bi Bi, ×1, 26.45, +23.5
Dy Bi Bi Bi Bi Bi Dy Bi Dy, ×1, 26.32, +0.6
Dy Dy Bi Bi Bi Dy Bi Bi Bi, ×1, 26.17, +9.6
Dy Bi Bi Dy Bi Dy Bi Bi Bi, ×1, 26.25, +5.0
Bi Bi Dy Bi Bi Dy Bi Bi Dy, ×1, 26.84, +13.3
Bi Dy Dy Bi Bi Bi Dy Bi Bi, ×1, 26.38, +21.7
Bi Bi Bi Dy Bi Dy Bi Dy Bi, ×1, 26.15, +12.0
Bi Dy Bi Bi Bi Dy Bi Dy Bi, ×1, 26.27, +11.3
Bi Bi Dy Dy Bi Bi Dy Bi Bi, ×1, 26.37, +19.1
Bi Bi Bi Bi Bi Bi Dy Dy Dy, ×1, 26.27, +6.0
Bi Bi Dy Dy Dy Bi Bi Bi Bi, ×1, 26.52, +17.8
Bi Bi Bi Bi Dy Bi Bi Dy Dy, ×1, 26.35, +8.5
Bi Dy Dy Bi Dy Bi Bi Bi Bi, ×1, 26.55, +19.5
Dy Bi Bi Bi Dy Bi Bi Bi Dy, ×1, 26.27, +4.0
Bi Dy Bi Bi Dy Dy Bi Bi Bi, ×1, 26.44, +5.8
Bi Bi Bi Bi Dy Bi Dy Bi Dy, ×1, 26.32, +4.1
Bi Bi Bi Dy Dy Dy Bi Bi Bi, ×1, 26.26, +6.3
Dy Bi Dy Bi Bi Bi Dy Bi Bi, ×1, 26.50, +14.7
Dy Bi Bi Bi Bi Dy Bi Dy Bi, ×1, 26.23, +10.0
Bi Dy Bi Bi Bi Bi Dy Bi Dy, ×1, 26.17, +9.1
Bi Bi Bi Dy Bi Bi Dy Bi Dy, ×1, 26.27, +4.8
Bi Dy Bi Dy Bi Dy Bi Bi Bi, ×1, 26.21, +10.5
Bi Bi Dy Bi Bi Bi Dy Dy Bi, ×1, 26.54, +18.1
Bi Dy Dy Dy Bi Bi Bi Bi Bi, ×1, 26.46, +22.9
Bi Bi Bi Bi Bi Dy Dy Dy Bi, ×1, 26.34, +6.4
Bi Dy Bi Bi Bi Bi Bi Dy Dy, ×1, 26.29, +10.9
Bi Bi Bi Dy Bi Bi Bi Dy Dy, ×1, 26.13, +12.0
Dy Bi Dy Bi Bi Bi Bi Dy Bi, ×1, 26.52, +21.5
Dy Bi Bi Dy Bi Bi Bi Bi Dy, ×1, 26.19, +5.9
Dy Dy Bi Bi Bi Bi Bi Bi Dy, ×1, 26.23, +8.6
Dy Bi Bi Bi Bi Dy Dy Bi Bi, ×1, 26.30, +1.6
Dy Bi Bi Bi Dy Dy Bi Bi Bi, ×1, 26.22, +4.9
Bi Bi Dy Bi Dy Bi Dy Bi Bi, ×1, 26.56, +15.6
Bi Bi Bi Bi Dy Dy Bi Dy Bi, ×1, 26.34, +8.9
Bi Bi Bi Dy Dy Bi Bi Bi Dy, ×1, 26.25, +7.0
Bi Bi Dy Bi Dy Bi Bi Dy Bi, ×1, 26.47, +21.2
Bi Bi Bi Bi Dy Dy Dy Bi Bi, ×1, 26.35, +4.3
Bi Dy Bi Bi Dy Bi Bi Bi Dy, ×1, 26.45, +6.1
Dy Bi Dy Bi Dy Bi Bi Bi Bi, ×1, 26.42, +18.3
Bi Dy Bi Bi Dy Bi Dy Bi Bi, ×1, 26.37, +4.8
Bi Bi Bi Bi Dy Dy Bi Bi Dy, ×1, 26.54, +2.0
Bi Bi Bi Dy Dy Bi Dy Bi Bi, ×1, 26.16, +6.5
Dy Bi Bi Dy Dy Bi Bi Bi Bi, ×1, 26.36, +3.8
Dy Dy Bi Bi Dy Bi Bi Bi Bi, ×1, 26.33, +5.2
Bi Dy Bi Bi Dy Bi Bi Dy Bi, ×1, 26.40, +10.2
Bi Bi Dy Bi Dy Bi Bi Bi Dy, ×1, 26.65, +15.1
Bi Bi Bi Dy Dy Bi Bi Dy Bi, ×1, 26.35, +8.5
Bi Bi Dy Bi Bi Bi Dy Bi Dy, ×1, 26.70, +13.4
Bi Bi Bi Dy Bi Bi Dy Dy Bi, ×1, 26.12, +9.3
Bi Dy Dy Bi Bi Dy Bi Bi Bi, ×1, 26.63, +20.2
Bi Bi Dy Dy Bi Dy Bi Bi Bi, ×1, 26.61, +16.6
Bi Dy Bi Bi Bi Bi Dy Dy Bi, ×1, 26.30, +7.4
Bi Bi Bi Bi Bi Dy Bi Dy Dy, ×1, 26.44, +7.7
Dy Bi Bi Bi Bi Dy Bi Bi Dy, ×1, 26.37, +3.6
Dy Dy Bi Bi Bi Bi Dy Bi Bi, ×1, 26.27, +4.8
Dy Bi Bi Dy Bi Bi Dy Bi Bi, ×1, 26.21, +5.3
Dy Dy Bi Bi Bi Bi Bi Dy Bi, ×1, 26.23, +10.0
Dy Bi Bi Dy Bi Bi Bi Dy Bi, ×1, 26.30, +9.4
Dy Bi Dy Bi Bi Bi Bi Bi Dy, ×1, 26.50, +17.2
Bi Bi Dy Bi Bi Bi Bi Dy Dy, ×1, 26.59, +20.2
Bi Bi Bi Bi Bi Dy Dy Bi Dy, ×1, 26.57, +0.7

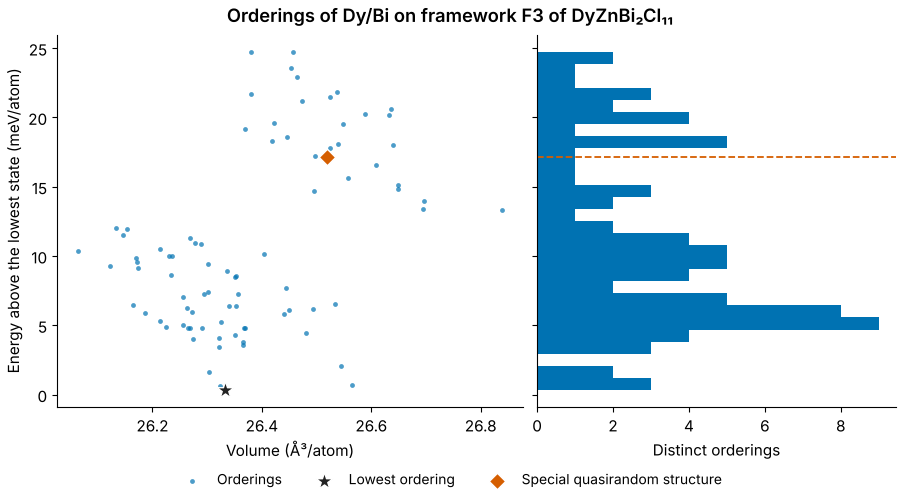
The 84 distinct orderings of Dy/Bi in the 45-atom cell of framework F3 lie from +0.3 to +24.7 meV/atom once relaxed. The special quasirandom structure lies at +17.1. The mean over all arrangements is +10.8.
